# Phonon polaritons: KRbTlP3O9, polymorph F1

The nominal charges in KRbTlP3O9 are K +1, Rb +1, Tl +1, P +5 and O -2.

## Ordering F1-1250 (P1)

It stands for 39% of the polymorph at 300 K. Its modes are its own, so what follows isn't averaged with other orderings.

The modes are from r²SCAN+rVV10, and the response to a field from r²SCAN, in our DFT code.

Light and a polar vibration of the same frequency mix into a phonon polariton. Its wave vector is k = 2πν√ε(ν), where ε(ν) is ε∞ plus each mode's S/(ν₀² − ν²). The strengths S follow from the Born charges and the modes, and are printed in the log of the infrared spectrum.

With ε∞ of 2.637, 2.643 and 2.659 along x, y and z, and without damping, these give the following. A dash marks a negative permittivity, at which no wave travels. Only the diagonal is used, which is approximate in a crystal of this low symmetry.

| cm⁻¹ | ε xx | ε yy | ε zz | k/2π along x, y, z's fields (cm⁻¹) |
| --- | --- | --- | --- | --- |
| 20.4 | 8.24 | 8.55 | 7.75 | 59 60 57 |
| 40.4 | 63.96 | 19.83 | 12.05 | 323 180 140 |
| 60.4 | 15.71 | 8.85 | 6.25 | 239 180 151 |
| 80.4 | 26.39 | 33.58 | 25.79 | 413 466 408 |
| 100.4 | 13.93 | -29.96 | 2.79 | 375 – 168 |
| 120.4 | 23.76 | 11.19 | 2.73 | 587 403 199 |
| 140.4 | -4.72 | -0.54 | -0.35 | – – – |
| 160.4 | 1.75 | 2.96 | 1.42 | 212 276 191 |
| 180.4 | -2.87 | 0.84 | -0.08 | – 166 – |
| 200.4 | 0.32 | -1.61 | 1.67 | 113 – 259 |
| 220.4 | 2.43 | 2.79 | 2.25 | 343 368 330 |
| 240.4 | 2.86 | 3.34 | 2.61 | 406 439 388 |
| 260.4 | 3.32 | 3.80 | 3.02 | 474 507 452 |
| 280.4 | 3.23 | 3.85 | 2.87 | 504 550 475 |
| 300.4 | 3.59 | 4.19 | 3.20 | 569 615 537 |
| 320.4 | 4.39 | 4.79 | 3.58 | 671 702 607 |
| 340.4 | 3.10 | 4.38 | 3.09 | 600 712 599 |
| 360.4 | 3.73 | 4.89 | 3.46 | 696 797 670 |
| 380.4 | 4.15 | 5.48 | 3.89 | 775 891 750 |
| 400.4 | 4.58 | 6.18 | 4.27 | 857 996 827 |
| 420.4 | 5.97 | 7.78 | 6.51 | 1027 1172 1073 |
| 440.4 | 5.48 | 10.03 | 0.26 | 1031 1394 224 |
| 460.4 | 17.39 | 35.15 | 2.72 | 1920 2730 760 |
| 480.4 | -4.35 | -10.70 | 3.13 | – – 850 |
| 500.4 | 0.87 | -2.33 | 3.61 | 466 – 951 |
| 520.4 | 2.54 | 0.26 | 6.39 | 829 263 1315 |
| 540.4 | -0.39 | -0.21 | -4.22 | – – – |
| 560.4 | 1.60 | 1.12 | 0.70 | 709 592 470 |
| 580.4 | 2.11 | 1.63 | 1.91 | 844 741 803 |
| 600.4 | 2.37 | 1.97 | 2.30 | 923 843 911 |
| 620.4 | 2.57 | 2.25 | 2.54 | 994 931 989 |
| 640.4 | 2.12 | 2.55 | 2.39 | 933 1024 990 |
| 660.4 | 2.87 | 2.67 | 2.84 | 1120 1078 1112 |
| 680.4 | 2.96 | 2.91 | 2.91 | 1171 1160 1161 |
| 700.4 | 3.15 | 3.06 | 3.08 | 1244 1226 1228 |
| 720.4 | 3.35 | 3.29 | 3.21 | 1319 1308 1291 |
| 740.4 | 3.63 | 3.58 | 3.40 | 1410 1402 1364 |
| 760.4 | 3.97 | 4.01 | 3.65 | 1515 1522 1453 |
| 780.4 | 5.71 | 4.93 | 4.76 | 1865 1732 1702 |
| 800.4 | 1.31 | 3.86 | 1.45 | 917 1572 962 |
| 820.4 | 3.63 | 5.89 | 2.81 | 1564 1992 1374 |
| 840.4 | 6.22 | 11.22 | 3.15 | 2097 2815 1492 |
| 860.4 | -7.91 | -23.49 | 3.38 | – – 1583 |
| 880.4 | 0.76 | -2.41 | 3.62 | 765 – 1675 |
| 900.4 | 1.88 | -0.11 | 3.94 | 1233 – 1788 |
| 920.4 | 2.31 | 0.83 | 4.24 | 1400 840 1896 |
| 940.4 | 2.80 | 1.41 | 4.95 | 1572 1116 2093 |
| 960.4 | 3.67 | 2.16 | 7.23 | 1839 1413 2582 |
| 980.4 | -30.52 | -10.57 | -88.48 | – – – |
| 1000.4 | 1.61 | 1.55 | 0.94 | 1268 1247 968 |
| 1020.4 | 2.53 | 1.99 | 3.04 | 1622 1438 1781 |
| 1040.4 | 3.28 | 2.39 | 4.95 | 1883 1609 2315 |
| 1060.4 | 6.60 | 3.96 | 14.23 | 2724 2111 4000 |
| 1080.4 | 0.13 | 1.08 | -4.39 | 397 1125 – |
| 1100.4 | 1.69 | 1.84 | 4.88 | 1432 1494 2431 |
| 1120.4 | 2.19 | 2.09 | 0.83 | 1659 1618 1018 |
| 1140.4 | 2.39 | 2.27 | 1.33 | 1762 1719 1315 |
| 1160.4 | 2.65 | 2.44 | 1.73 | 1888 1814 1527 |
| 1180.4 | 2.93 | 2.64 | 2.07 | 2022 1918 1698 |
| 1200.4 | 3.32 | 2.91 | 2.42 | 2188 2047 1868 |
| 1220.4 | 4.04 | 3.37 | 2.95 | 2452 2241 2095 |
| 1240.4 | 6.60 | 4.81 | 4.52 | 3185 2721 2638 |
| 1260.4 | 11.33 | 7.64 | 5.95 | 4242 3484 3073 |
| 1280.4 | -2.10 | -1.21 | -0.62 | – – – |
| 1300.4 | 0.25 | 0.52 | 0.83 | 644 936 1183 |
| 1320.4 | 0.97 | 1.18 | 1.30 | 1300 1434 1506 |
| 1340.4 | 1.33 | 1.48 | 1.54 | 1544 1632 1665 |
| 1360.4 | 1.54 | 1.66 | 1.70 | 1691 1754 1773 |
| 1380.4 | 1.69 | 1.79 | 1.81 | 1796 1844 1856 |
| 1400.4 | 1.80 | 1.87 | 1.89 | 1880 1918 1927 |
| 1420.4 | 1.89 | 1.94 | 1.96 | 1950 1981 1988 |
| 1440.4 | 1.95 | 2.00 | 2.01 | 2013 2037 2044 |
| 1460.4 | 2.01 | 2.05 | 2.06 | 2069 2089 2096 |
| 1480.4 | 2.05 | 2.09 | 2.10 | 2122 2138 2145 |
| 1500.4 | 2.09 | 2.12 | 2.13 | 2171 2184 2192 |
| 1520.4 | 2.13 | 2.15 | 2.17 | 2218 2229 2237 |
| 1540.4 | 2.16 | 2.18 | 2.19 | 2263 2272 2281 |
| 1560.4 | 2.18 | 2.20 | 2.22 | 2306 2314 2323 |
| 1580.4 | 2.21 | 2.22 | 2.24 | 2349 2355 2365 |
| 1600.4 | 2.23 | 2.24 | 2.26 | 2390 2395 2405 |
| 1620.4 | 2.25 | 2.26 | 2.28 | 2430 2434 2445 |
| 1640.4 | 2.27 | 2.27 | 2.29 | 2470 2473 2484 |

Where some of the whole tensor's principal values are negative and others positive the crystal is hyperbolic, and guides light on cones. These are the ranges over which the number of negative values stays the same, leaving out those narrower than 3 cm⁻¹:

| From (cm⁻¹) | To (cm⁻¹) | Signs |
| --- | --- | --- |
| 126 | 129 | one principal value negative |
| 136 | 139 | two negative |
| 141 | 147 | one principal value negative |
| 149 | 155 | two negative |
| 169 | 176 | one principal value negative |
| 198 | 203 | one principal value negative |
| 331 | 334 | one principal value negative |
| 430 | 442 | one principal value negative |
| 467 | 474 | one principal value negative |
| 475 | 500 | one principal value negative |
| 500 | 533 | one principal value negative |
| 535 | 545 | two negative |
| 545 | 555 | one principal value negative |
| 791 | 796 | one principal value negative |
| 796 | 807 | one principal value negative |
| 857 | 906 | one principal value negative |
| 907 | 923 | one principal value negative |
| 924 | 929 | one principal value negative |
| 980 | 995 | one principal value negative |
| 995 | 1001 | one principal value negative |
| 1068 | 1100 | one principal value negative |
| 1101 | 1123 | one principal value negative |
| 1124 | 1134 | one principal value negative |
| 1272 | 1276 | two negative |
| 1277 | 1282 | two negative |
| 1287 | 1316 | one principal value negative |

A flat face binds a surface polariton near where ε rises through −1, and a small sphere resonates where it rises through −2. Taking each axis as if it were isotropic, and leaving out crossings that lie within 1 cm⁻¹ of a mode with strength along that axis:

| Axis | ε = −1 (cm⁻¹) | ε = −2 (cm⁻¹) |
| --- | --- | --- |
| x | 57, 110, 123, 146, 199, 332, 432, 487, 539, 855, 869, 986, 1076, 1287 | 123, 143, 199, 432, 484, 795, 854, 866, 984, 1074, 1253, 1281 |
| y | 84, 105, 201, 509, 792, 854, 890, 983, 1072, 1281, 1287 | 105, 124, 135, 200, 792, 854, 883, 982, 1071, 1275, 1279, 1285 |
| z | 57, 119, 135, 140, 154, 173, 437, 545, 794, 992, 1103, 1279 | 57, 118, 135, 153, 171, 436, 543, 794, 990, 1087, 1102, 1275 |

With a break of under 0.5 cm⁻¹ taken as none, the widest band in which ε is under −1 is 1265.1–1286.8 cm⁻¹ along x, 466.7–508.8 cm⁻¹ along y and 1067.5–1092.0 cm⁻¹ along z. Such a band can end within 1 cm⁻¹ of a mode, and so at a crossing that the table leaves out.

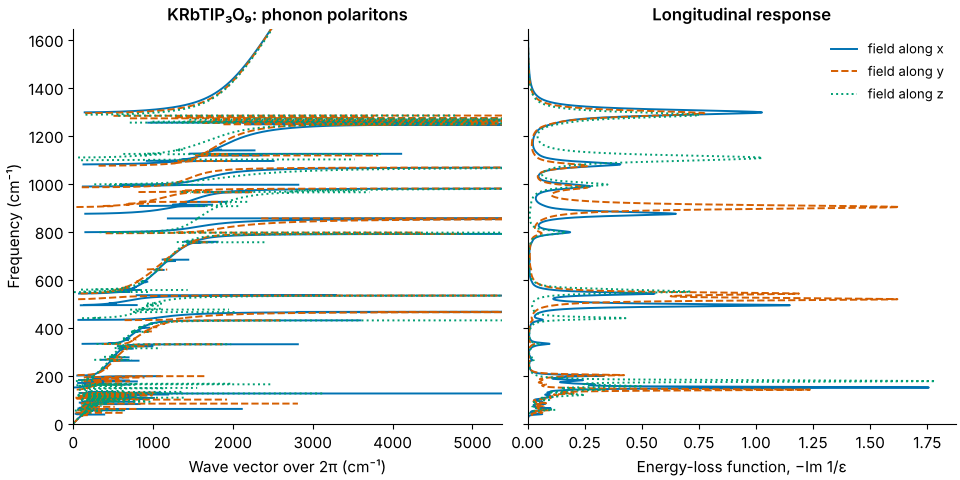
Left: the dispersion of light in ordering F1-1250 (P1), without damping, for a field along each Cartesian axis. No wave travels where a curve is missing. Right: the energy-loss function with the assumed widths, which peaks at the longitudinal frequencies.

The widest ranges over which it is hyperbolic without a break, on a grid with steps of 0.27 cm⁻¹, are 475–555, 857–923 and 1265–1316 cm⁻¹.

## Ordering F1-287 (P1)

It stands for 36% of the polymorph at 300 K. Its modes are its own, so what follows isn't averaged with other orderings.

The modes are from r²SCAN+rVV10, and the response to a field from r²SCAN, in our DFT code.

Light and a polar vibration of the same frequency mix into a phonon polariton. Its wave vector is k = 2πν√ε(ν), where ε(ν) is ε∞ plus each mode's S/(ν₀² − ν²). The strengths S follow from the Born charges and the modes, and are printed in the log of the infrared spectrum.

With ε∞ of 2.653, 2.628 and 2.668 along x, y and z, and without damping, these give the following. A dash marks a negative permittivity, at which no wave travels. Only the diagonal is used, which is approximate in a crystal of this low symmetry.

| cm⁻¹ | ε xx | ε yy | ε zz | k/2π along x, y, z's fields (cm⁻¹) |
| --- | --- | --- | --- | --- |
| 20.4 | 7.98 | 8.01 | 7.72 | 58 58 57 |
| 40.4 | 4.70 | 9.17 | 7.50 | 88 122 111 |
| 60.4 | 6.69 | -4.08 | 4.87 | 156 – 133 |
| 80.4 | 25.59 | 9.93 | 10.99 | 407 253 267 |
| 100.4 | 9.55 | 20.36 | 25.69 | 310 453 509 |
| 120.4 | 0.93 | -6.38 | 3.33 | 116 – 220 |
| 140.4 | 2.43 | 1.35 | 0.25 | 219 163 71 |
| 160.4 | 1.13 | 2.62 | 8.04 | 170 260 455 |
| 180.4 | -2.64 | -3.61 | 0.59 | – – 138 |
| 200.4 | -0.42 | -2.37 | 1.63 | – – 256 |
| 220.4 | 2.42 | 2.79 | 2.27 | 343 368 332 |
| 240.4 | 2.86 | 3.32 | 2.63 | 407 438 390 |
| 260.4 | 3.78 | 3.75 | 3.11 | 507 504 460 |
| 280.4 | 3.31 | 3.89 | 2.89 | 510 553 477 |
| 300.4 | 3.58 | 4.18 | 3.21 | 568 614 538 |
| 320.4 | 4.04 | 4.59 | 3.56 | 644 687 605 |
| 340.4 | 3.14 | 4.37 | 3.19 | 603 711 608 |
| 360.4 | 3.74 | 4.88 | 3.44 | 697 797 668 |
| 380.4 | 4.16 | 5.43 | 3.82 | 776 887 743 |
| 400.4 | 4.78 | 6.20 | 4.99 | 876 997 894 |
| 420.4 | 5.94 | 7.83 | 6.33 | 1024 1176 1058 |
| 440.4 | 5.06 | 9.18 | 0.06 | 990 1334 105 |
| 460.4 | 17.08 | 34.56 | 2.70 | 1903 2707 756 |
| 480.4 | -3.14 | -10.56 | 2.69 | – – 788 |
| 500.4 | 0.99 | -1.56 | 3.93 | 499 – 992 |
| 520.4 | 2.57 | 0.18 | 6.50 | 835 221 1327 |
| 540.4 | -0.19 | -0.14 | -4.09 | – – – |
| 560.4 | 1.63 | 1.06 | 0.74 | 714 578 483 |
| 580.4 | 2.13 | 1.62 | 1.90 | 848 740 801 |
| 600.4 | 2.38 | 1.95 | 2.30 | 926 839 911 |
| 620.4 | 2.58 | 2.24 | 2.54 | 997 928 989 |
| 640.4 | 2.17 | 2.54 | 2.53 | 944 1022 1019 |
| 660.4 | 2.89 | 2.67 | 2.84 | 1123 1080 1114 |
| 680.4 | 3.01 | 2.91 | 2.95 | 1181 1161 1169 |
| 700.4 | 3.18 | 3.02 | 3.08 | 1249 1217 1229 |
| 720.4 | 3.37 | 3.27 | 3.22 | 1323 1302 1292 |
| 740.4 | 3.65 | 3.56 | 3.39 | 1415 1397 1364 |
| 760.4 | 3.58 | 3.91 | 3.42 | 1440 1503 1407 |
| 780.4 | 5.61 | 4.89 | 4.67 | 1848 1726 1686 |
| 800.4 | 1.31 | 3.81 | 1.50 | 916 1563 980 |
| 820.4 | 3.67 | 5.90 | 2.84 | 1572 1992 1383 |
| 840.4 | 6.33 | 11.54 | 3.20 | 2114 2855 1504 |
| 860.4 | -8.08 | -21.69 | 3.35 | – – 1574 |
| 880.4 | 0.80 | -2.19 | 3.63 | 785 – 1677 |
| 900.4 | 1.93 | 0.11 | 3.95 | 1251 297 1790 |
| 920.4 | 3.03 | 6.00 | 5.36 | 1601 2255 2131 |
| 940.4 | 2.84 | 1.33 | 5.03 | 1586 1085 2109 |
| 960.4 | 6.36 | 2.34 | 13.16 | 2421 1470 3484 |
| 980.4 | 15.54 | 7.53 | 41.58 | 3865 2690 6322 |
| 1000.4 | 1.73 | 1.34 | 0.91 | 1314 1158 953 |
| 1020.4 | 2.56 | 1.93 | 3.07 | 1631 1417 1789 |
| 1040.4 | 3.30 | 2.35 | 5.02 | 1889 1594 2332 |
| 1060.4 | 6.87 | 3.98 | 15.26 | 2780 2116 4142 |
| 1080.4 | 0.46 | 1.35 | -3.44 | 736 1255 – |
| 1100.4 | 1.68 | 1.83 | 0.93 | 1427 1487 1062 |
| 1120.4 | 2.18 | 2.14 | 0.82 | 1654 1641 1015 |
| 1140.4 | 2.46 | 2.26 | 1.30 | 1789 1713 1299 |
| 1160.4 | 2.71 | 2.41 | 1.72 | 1910 1802 1523 |
| 1180.4 | 3.00 | 2.61 | 2.06 | 2044 1907 1694 |
| 1200.4 | 3.41 | 2.87 | 2.41 | 2215 2034 1863 |
| 1220.4 | 4.20 | 3.31 | 2.93 | 2500 2220 2088 |
| 1240.4 | -45.22 | 4.25 | -0.42 | – 2559 – |
| 1260.4 | 18.51 | 15.62 | 14.28 | 5422 4982 4763 |
| 1280.4 | -2.41 | -1.93 | -0.52 | – – – |
| 1300.4 | 0.20 | 0.53 | 0.86 | 580 948 1207 |
| 1320.4 | 0.96 | 1.17 | 1.32 | 1292 1428 1517 |
| 1340.4 | 1.33 | 1.47 | 1.56 | 1543 1624 1674 |
| 1360.4 | 1.55 | 1.65 | 1.71 | 1693 1746 1780 |
| 1380.4 | 1.70 | 1.77 | 1.82 | 1799 1836 1863 |
| 1400.4 | 1.81 | 1.86 | 1.90 | 1884 1909 1933 |
| 1420.4 | 1.89 | 1.93 | 1.97 | 1955 1973 1994 |
| 1440.4 | 1.96 | 1.98 | 2.03 | 2018 2029 2050 |
| 1460.4 | 2.02 | 2.03 | 2.07 | 2075 2081 2102 |
| 1480.4 | 2.07 | 2.07 | 2.11 | 2128 2130 2151 |
| 1500.4 | 2.11 | 2.10 | 2.14 | 2177 2176 2197 |
| 1520.4 | 2.14 | 2.13 | 2.18 | 2224 2221 2242 |
| 1540.4 | 2.17 | 2.16 | 2.20 | 2270 2264 2286 |
| 1560.4 | 2.20 | 2.18 | 2.23 | 2313 2306 2328 |
| 1580.4 | 2.22 | 2.20 | 2.25 | 2356 2347 2370 |
| 1600.4 | 2.24 | 2.22 | 2.27 | 2397 2387 2410 |
| 1620.4 | 2.26 | 2.24 | 2.29 | 2438 2426 2450 |
| 1640.4 | 2.28 | 2.26 | 2.30 | 2478 2465 2489 |

Where some of the whole tensor's principal values are negative and others positive the crystal is hyperbolic, and guides light on cones. These are the ranges over which the number of negative values stays the same, leaving out those narrower than 3 cm⁻¹:

| From (cm⁻¹) | To (cm⁻¹) | Signs |
| --- | --- | --- |
| 107 | 113 | one principal value negative |
| 125 | 129 | one principal value negative |
| 150 | 155 | two negative |
| 169 | 176 | one principal value negative |
| 198 | 203 | one principal value negative |
| 331 | 334 | one principal value negative |
| 430 | 442 | one principal value negative |
| 467 | 502 | one principal value negative |
| 502 | 533 | one principal value negative |
| 535 | 545 | two negative |
| 545 | 548 | one principal value negative |
| 549 | 556 | one principal value negative |
| 791 | 807 | one principal value negative |
| 857 | 906 | one principal value negative |
| 908 | 916 | one principal value negative |
| 921 | 931 | one principal value negative |
| 982 | 996 | one principal value negative |
| 996 | 1001 | one principal value negative |
| 1067 | 1085 | one principal value negative |
| 1085 | 1102 | one principal value negative |
| 1102 | 1121 | one principal value negative |
| 1123 | 1133 | one principal value negative |
| 1262 | 1267 | one principal value negative |
| 1267 | 1271 | two negative |
| 1276 | 1284 | two negative |
| 1287 | 1316 | one principal value negative |

A flat face binds a surface polariton near where ε rises through −1, and a small sphere resonates where it rises through −2. Taking each axis as if it were isotropic, and leaving out crossings that lie within 1 cm⁻¹ of a mode with strength along that axis:

| Axis | ε = −1 (cm⁻¹) | ε = −2 (cm⁻¹) |
| --- | --- | --- |
| x | 148, 181, 200, 332, 432, 487, 539, 854, 869, 987, 1075, 1288 | 137, 181, 200, 431, 483, 537, 853, 866, 986, 1073, 1281 |
| y | 61, 112, 121, 132, 138, 143, 181, 201, 510, 537, 793, 854, 888, 985, 1071, 1272, 1283, 1286 | 61, 121, 132, 137, 181, 201, 504, 793, 854, 881, 984, 1070, 1272, 1280 |
| z | 54, 112, 118, 132, 138, 147, 154, 167, 172, 437, 545, 795, 993, 1084, 1092, 1105, 1250, 1264, 1278 | 112, 132, 137, 147, 153, 166, 170, 436, 543, 794, 991, 1083, 1104, 1264 |

With a break of under 0.5 cm⁻¹ taken as none, the widest band in which ε is under −1 is 466.7–486.9 cm⁻¹ along x, 466.7–501.0 cm⁻¹ along y and 1066.9–1083.9 cm⁻¹ along z. Such a band can end within 1 cm⁻¹ of a mode, and so at a crossing that the table leaves out.

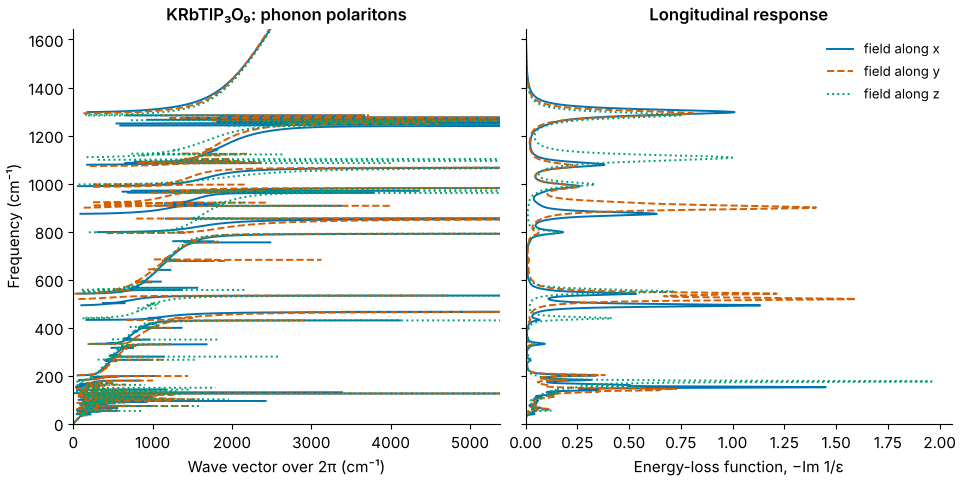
Left: the dispersion of light in ordering F1-287 (P1), without damping, for a field along each Cartesian axis. No wave travels where a curve is missing. Right: the energy-loss function with the assumed widths, which peaks at the longitudinal frequencies.

The widest ranges over which it is hyperbolic without a break, on a grid with steps of 0.27 cm⁻¹, are 467–556, 1262–1316 and 857–906 cm⁻¹.

## Ordering F1-2576 (P1)

It stands for 14% of the polymorph at 300 K. Its modes are its own, so what follows isn't averaged with other orderings.

The modes are from r²SCAN+rVV10, and the response to a field from r²SCAN, in our DFT code.

Light and a polar vibration of the same frequency mix into a phonon polariton. Its wave vector is k = 2πν√ε(ν), where ε(ν) is ε∞ plus each mode's S/(ν₀² − ν²). The strengths S follow from the Born charges and the modes, and are printed in the log of the infrared spectrum.

With ε∞ of 2.640, 2.639 and 2.668 along x, y and z, and without damping, these give the following. A dash marks a negative permittivity, at which no wave travels. Only the diagonal is used, which is approximate in a crystal of this low symmetry.

| cm⁻¹ | ε xx | ε yy | ε zz | k/2π along x, y, z's fields (cm⁻¹) |
| --- | --- | --- | --- | --- |
| 20.4 | 8.16 | 8.55 | 7.65 | 58 60 56 |
| 40.4 | 5.35 | -2.60 | 8.02 | 93 – 114 |
| 60.4 | 9.74 | 5.07 | 8.12 | 188 136 172 |
| 80.4 | 249.40 | 18.25 | 23.78 | 1270 343 392 |
| 100.4 | 9.13 | 9.94 | 3.90 | 303 317 198 |
| 120.4 | 10.42 | 2.67 | 15.13 | 389 197 468 |
| 140.4 | -3.26 | -0.37 | -12.80 | – – – |
| 160.4 | 1.59 | 3.24 | 1.71 | 203 289 210 |
| 180.4 | 2.68 | 5.20 | 0.90 | 295 411 171 |
| 200.4 | 1.27 | 0.23 | 1.77 | 226 97 267 |
| 220.4 | 2.47 | 2.80 | 2.30 | 347 369 335 |
| 240.4 | 2.87 | 3.32 | 2.66 | 407 438 392 |
| 260.4 | 3.33 | 3.75 | 2.92 | 475 504 445 |
| 280.4 | 3.43 | 3.93 | 2.84 | 519 556 473 |
| 300.4 | 3.54 | 4.20 | 3.19 | 565 616 536 |
| 320.4 | 4.18 | 4.62 | 3.64 | 655 689 611 |
| 340.4 | 3.11 | 4.38 | 3.13 | 601 713 602 |
| 360.4 | 3.73 | 4.91 | 3.48 | 696 798 673 |
| 380.4 | 4.13 | 5.51 | 3.85 | 773 893 746 |
| 400.4 | 4.70 | 6.27 | 4.28 | 868 1003 829 |
| 420.4 | 6.08 | 7.87 | 6.86 | 1037 1179 1101 |
| 440.4 | 5.38 | 9.19 | -1.69 | 1022 1335 – |
| 460.4 | 16.78 | 34.92 | 2.69 | 1886 2721 756 |
| 480.4 | -3.29 | -11.09 | 3.23 | – – 863 |
| 500.4 | -0.49 | -4.97 | 3.14 | – – 887 |
| 520.4 | 2.56 | 0.18 | 6.45 | 833 218 1321 |
| 540.4 | -0.20 | -0.32 | -4.34 | – – – |
| 560.4 | 1.65 | 1.05 | 0.71 | 721 573 471 |
| 580.4 | 2.15 | 1.63 | 1.89 | 851 741 798 |
| 600.4 | 2.38 | 1.93 | 2.29 | 926 834 909 |
| 620.4 | 2.58 | 2.22 | 2.53 | 997 925 987 |
| 640.4 | 2.51 | 2.37 | 2.42 | 1014 986 997 |
| 660.4 | 2.86 | 2.67 | 2.84 | 1117 1080 1113 |
| 680.4 | 3.00 | 3.11 | 2.93 | 1178 1200 1164 |
| 700.4 | 3.16 | 3.03 | 3.07 | 1245 1219 1228 |
| 720.4 | 3.34 | 3.29 | 3.21 | 1317 1306 1290 |
| 740.4 | 3.60 | 3.61 | 3.39 | 1404 1407 1364 |
| 760.4 | 3.93 | 3.79 | 3.55 | 1507 1480 1433 |
| 780.4 | 5.44 | 4.95 | 4.67 | 1821 1736 1686 |
| 800.4 | 1.52 | 3.55 | 1.52 | 986 1508 988 |
| 820.4 | 3.79 | 5.72 | 2.84 | 1598 1963 1382 |
| 840.4 | 6.51 | 11.12 | 3.18 | 2145 2802 1498 |
| 860.4 | -13.43 | -33.81 | 3.39 | – – 1585 |
| 880.4 | 0.66 | -2.38 | 3.64 | 715 – 1680 |
| 900.4 | 1.85 | -0.04 | 3.94 | 1226 – 1787 |
| 920.4 | 1.88 | 0.73 | 4.29 | 1263 784 1906 |
| 940.4 | 2.71 | 1.43 | 5.03 | 1549 1124 2110 |
| 960.4 | 3.92 | 2.35 | 8.29 | 1900 1473 2765 |
| 980.4 | -941.96 | -511.36 | -3063.77 | – – – |
| 1000.4 | 1.70 | 1.45 | 0.84 | 1304 1203 915 |
| 1020.4 | 2.58 | 1.93 | 3.07 | 1638 1418 1788 |
| 1040.4 | 3.32 | 2.34 | 5.02 | 1896 1592 2332 |
| 1060.4 | 6.86 | 3.93 | 15.00 | 2777 2103 4107 |
| 1080.4 | 0.25 | 1.18 | -4.12 | 536 1172 – |
| 1100.4 | 1.65 | 1.82 | 1.32 | 1411 1485 1263 |
| 1120.4 | 2.18 | 2.12 | 0.70 | 1654 1630 935 |
| 1140.4 | 2.42 | 2.27 | 1.30 | 1773 1717 1301 |
| 1160.4 | 2.67 | 2.44 | 1.72 | 1897 1814 1520 |
| 1180.4 | 2.95 | 2.64 | 2.05 | 2028 1919 1691 |
| 1200.4 | 3.34 | 2.92 | 2.41 | 2193 2052 1862 |
| 1220.4 | 4.03 | 3.42 | 2.93 | 2451 2257 2090 |
| 1240.4 | 6.58 | 5.11 | 4.90 | 3181 2803 2747 |
| 1260.4 | -35.10 | -42.59 | -38.66 | – – – |
| 1280.4 | -2.57 | 29.92 | 1.03 | – 7003 1300 |
| 1300.4 | 0.16 | 0.65 | 0.86 | 520 1045 1208 |
| 1320.4 | 0.93 | 1.24 | 1.32 | 1276 1468 1519 |
| 1340.4 | 1.31 | 1.52 | 1.56 | 1533 1650 1675 |
| 1360.4 | 1.53 | 1.68 | 1.71 | 1684 1765 1780 |
| 1380.4 | 1.69 | 1.80 | 1.82 | 1792 1852 1863 |
| 1400.4 | 1.80 | 1.88 | 1.90 | 1877 1923 1932 |
| 1420.4 | 1.88 | 1.95 | 1.97 | 1949 1984 1994 |
| 1440.4 | 1.95 | 2.01 | 2.02 | 2012 2040 2049 |
| 1460.4 | 2.01 | 2.05 | 2.07 | 2069 2091 2101 |
| 1480.4 | 2.05 | 2.09 | 2.11 | 2122 2139 2150 |
| 1500.4 | 2.09 | 2.12 | 2.14 | 2171 2185 2197 |
| 1520.4 | 2.13 | 2.15 | 2.17 | 2218 2229 2242 |
| 1540.4 | 2.16 | 2.18 | 2.20 | 2264 2272 2285 |
| 1560.4 | 2.19 | 2.20 | 2.22 | 2307 2314 2328 |
| 1580.4 | 2.21 | 2.22 | 2.25 | 2350 2354 2369 |
| 1600.4 | 2.23 | 2.24 | 2.27 | 2391 2394 2409 |
| 1620.4 | 2.25 | 2.26 | 2.28 | 2432 2433 2449 |
| 1640.4 | 2.27 | 2.27 | 2.30 | 2471 2472 2489 |

Where some of the whole tensor's principal values are negative and others positive the crystal is hyperbolic, and guides light on cones. These are the ranges over which the number of negative values stays the same, leaving out those narrower than 3 cm⁻¹:

| From (cm⁻¹) | To (cm⁻¹) | Signs |
| --- | --- | --- |
| 106 | 109 | two negative |
| 116 | 119 | one principal value negative |
| 134 | 137 | one principal value negative |
| 144 | 153 | two negative |
| 163 | 170 | one principal value negative |
| 171 | 178 | one principal value negative |
| 196 | 201 | one principal value negative |
| 331 | 335 | one principal value negative |
| 430 | 439 | one principal value negative |
| 467 | 500 | one principal value negative |
| 501 | 533 | one principal value negative |
| 536 | 545 | two negative |
| 545 | 556 | one principal value negative |
| 791 | 795 | one principal value negative |
| 796 | 807 | one principal value negative |
| 858 | 908 | one principal value negative |
| 910 | 918 | one principal value negative |
| 919 | 922 | one principal value negative |
| 923 | 930 | one principal value negative |
| 980 | 994 | one principal value negative |
| 996 | 1001 | one principal value negative |
| 1067 | 1087 | one principal value negative |
| 1087 | 1102 | one principal value negative |
| 1102 | 1134 | one principal value negative |
| 1260 | 1265 | one principal value negative |
| 1265 | 1269 | one principal value negative |
| 1274 | 1278 | two negative |
| 1281 | 1287 | two negative |
| 1287 | 1316 | one principal value negative |

A flat face binds a surface polariton near where ε rises through −1, and a small sphere resonates where it rises through −2. Taking each axis as if it were isotropic, and leaving out crossings that lie within 1 cm⁻¹ of a mode with strength along that axis:

| Axis | ε = −1 (cm⁻¹) | ε = −2 (cm⁻¹) |
| --- | --- | --- |
| x | 115, 125, 142, 148, 197, 332, 431, 486, 539, 795, 854, 870, 985, 1076, 1261, 1266, 1288 | 90, 114, 125, 141, 146, 331, 431, 483, 794, 854, 867, 984, 1074, 1261, 1266, 1283 |
| y | 118, 132, 199, 510, 538, 793, 855, 889, 984, 1071, 1259, 1262, 1267, 1272, 1278, 1285 | 117, 132, 198, 499, 504, 793, 854, 882, 983, 1070, 1259, 1262, 1267, 1277, 1283 |
| z | 100, 109, 114, 125, 129, 141, 153, 156, 168, 436, 546, 795, 992, 1105, 1258, 1263, 1278 | 56, 108, 114, 125, 129, 141, 151, 435, 543, 794, 990, 1104, 1258, 1263, 1276 |

With a break of under 0.5 cm⁻¹ taken as none, the widest band in which ε is under −1 is 466.5–486.5 cm⁻¹ along x, 466.5–499.5 cm⁻¹ along y and 1067.1–1090.9 cm⁻¹ along z. Such a band can end within 1 cm⁻¹ of a mode, and so at a crossing that the table leaves out.

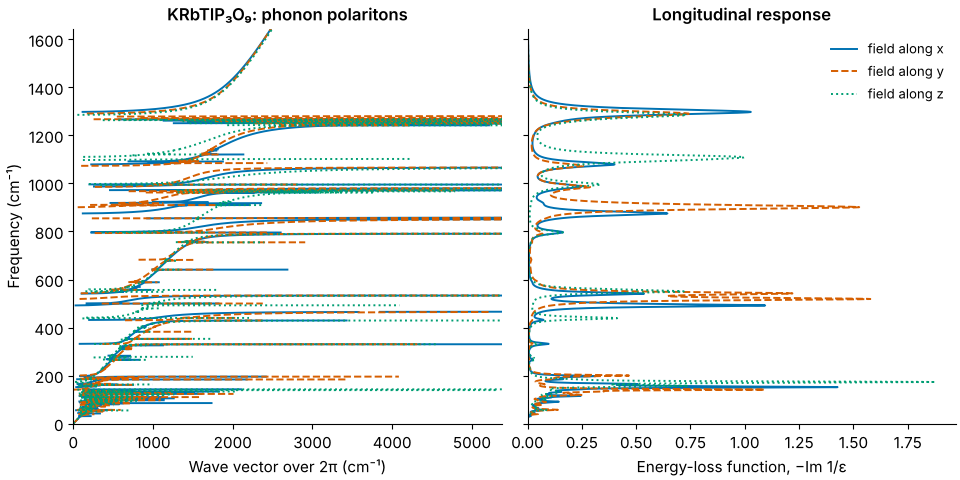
Left: the dispersion of light in ordering F1-2576 (P1), without damping, for a field along each Cartesian axis. No wave travels where a curve is missing. Right: the energy-loss function with the assumed widths, which peaks at the longitudinal frequencies.

The widest ranges over which it is hyperbolic without a break, on a grid with steps of 0.27 cm⁻¹, are 467–556, 1260–1316 and 858–908 cm⁻¹.
